# The orderings of Nb2V6SnO21 on framework F2

The nominal charges in Nb2V6SnO21 are Nb +5, V +5, Sn +2 and O -2. This lists ways in which its elements can be arranged on one framework, each relaxed, atoms and cell together. These energies come from a learned interatomic potential, not from DFT, and are for static structures at zero pressure.

Framework F2 was taken from state S2236. In its cell of 60 atoms, V, Nb and Sn share sites, which gives 278460 arrangements. With the shared sites taken as alike it has space group P-1, and 2 symmetry operations map the cell on itself. 843 distinct ones were relaxed. A lattice cluster expansion proposed most of them, by importance sampling, but every energy is the potential's own. In 3 the atoms left the framework as they relaxed.

The mean cell, in Å and degrees: a 9.219, b 9.647, c 10.527, α 70.5, β 89.4, γ 71.8
Its other atoms, in fractional coordinates:
O 0.992 0.842 0.562
O 0.023 0.146 0.430
O 0.551 0.653 0.603
O 0.457 0.342 0.403
O 0.383 0.496 0.786
O 0.618 0.504 0.216
O 0.881 0.532 0.613
O 0.120 0.469 0.387
O 0.529 0.717 0.349
O 0.470 0.282 0.654
O 0.282 0.882 0.520
O 0.727 0.114 0.481
O 0.304 0.583 0.489
O 0.700 0.411 0.511
O 0.340 0.175 0.204
O 0.364 0.482 0.114
O 0.904 0.965 0.277
O 0.798 0.674 0.076
O 0.727 0.830 0.463
O 0.937 0.846 0.869
O 0.222 0.858 0.272
O 0.456 0.796 0.055
O 0.860 0.044 0.011
O 0.813 0.620 0.327
O 0.637 0.214 0.189
O 0.061 0.440 0.150
O 0.635 0.919 0.154
O 0.043 0.738 0.169
O 0.636 0.525 0.891
O 0.656 0.828 0.798
O 0.201 0.327 0.926
O 0.086 0.040 0.718
O 0.058 0.155 0.125
O 0.273 0.171 0.540
O 0.545 0.202 0.944
O 0.772 0.140 0.728
O 0.188 0.382 0.675
O 0.146 0.949 0.985
O 0.937 0.561 0.852
O 0.355 0.796 0.802
O 0.955 0.260 0.830
O 0.361 0.084 0.846
The shared sites:
1 0.639 0.257 0.558
2 0.357 0.743 0.439
3 0.725 0.632 0.495
4 0.277 0.373 0.508
5 0.488 0.628 0.775
6 0.510 0.374 0.228
7 0.979 0.587 0.225
8 0.674 0.089 0.091
9 0.058 0.957 0.155
10 0.626 0.703 0.188
11 0.851 0.954 0.445
12 0.818 0.716 0.895
13 0.328 0.912 0.908
14 0.021 0.412 0.778
15 0.374 0.299 0.814
16 0.937 0.041 0.835
17 0.174 0.280 0.108
18 0.162 0.046 0.556

Each line gives the elements on the shared sites in that order, the space group before relaxing if it isn't P1, the number of arrangements that symmetry makes the same as this one, the relaxed volume in Å³/atom, and the energy in meV per atom above the lowest state of Nb2V6SnO21 that the search found. These are the 100 lowest of the 843, in no order.

V V Nb Nb V V V V V Nb V V Nb V Sn Sn V V, ×2, 14.34, +23.7
V V Sn V V V Nb Nb Sn V V V V V Nb Nb V V, ×2, 14.32, +28.6
Nb V Nb Nb V V Nb V Sn V V V V V V Sn V V, ×2, 14.32, +28.4
Nb V Nb Nb V V V V Sn Sn V V V V Nb V V V, ×2, 14.27, +27.1
V V Sn Nb V V V Nb V Sn V V V V Nb Nb V V, ×2, 14.26, +27.1
V V Sn Sn V V V V Nb Nb V V V V Nb Nb V V, P-1, ×1, 14.30, +16.6
Nb V Sn Sn V V V V V Nb V V V V Nb Nb V V, ×2, 14.30, +21.2
Nb V Nb Nb V V V V V Sn V V V V Nb Sn V V, ×2, 14.31, +23.2
V V Nb Nb V V V V Sn V V V Nb V Sn Nb V V, ×2, 14.28, +29.1
V V Nb Sn V V V Nb V Nb V V V V Sn Nb V V, ×2, 14.29, +28.4
V V Nb Sn V V V Nb Sn V V V V V Nb Nb V V, ×2, 14.36, +23.5
V Nb Sn Nb V V V V Nb Sn V V V V V Nb V V, ×2, 14.32, +30.0
V V Nb V V V V Nb Sn Sn V V V Nb V Nb V V, ×2, 14.29, +27.8
V V Nb Sn V V V V Nb V V V V Nb Sn Nb V V, ×2, 14.32, +28.2
V V Nb Sn V V V V Nb Sn V V V V Nb Nb V V, ×2, 14.24, +27.8
Nb V Nb Nb V V V V V Sn V V V V Sn Nb V V, ×2, 14.31, +26.8
V V Nb Nb V V V V Nb Sn V V V V Sn Nb V V, P-1, ×1, 14.30, +19.3
V V Sn Nb V V V Nb Sn V V V V V Nb Nb V V, ×2, 14.35, +25.6
V V Nb Nb V V V V Nb Sn V V V Nb Sn V V V, ×2, 14.30, +27.8
Nb V V V V V V V Sn Sn V V V Nb Nb Nb V V, ×2, 14.24, +29.5
V V Sn Sn V V V Nb V Nb V V V V Nb Nb V V, ×2, 14.26, +23.8
Nb V Nb Nb V V V V Sn V V V V V Nb Sn V V, ×2, 14.28, +28.1
Nb V Sn Nb V V V V V Sn V V V V Nb Nb V V, ×2, 14.29, +27.6
V V Sn Nb V V V V Nb Sn V V V V Nb Nb V V, ×2, 14.29, +21.8
V V Sn Sn V V V V Nb V V V V Nb Nb Nb V V, ×2, 14.30, +29.8
V V Nb Nb V V V Nb V Sn V V V V Sn Nb V V, ×2, 14.32, +20.4
V V Nb Sn V V V Nb V Sn V V V V Nb Nb V V, ×2, 14.24, +29.2
V Nb V Nb V V V V Nb Sn V V V V Sn Nb V V, ×2, 14.28, +26.5
Nb V Nb Sn V V V V Sn V V V V V Nb Nb V V, ×2, 14.36, +26.0
V V Nb Nb V V V V V Sn V V Nb V Sn Nb V V, ×2, 14.39, +26.4
V V Nb V V V Nb V Nb Sn V V V V Sn Nb V V, ×2, 14.33, +25.3
V V Nb Nb V V Nb V Sn V V V V V Sn Nb V V, ×2, 14.32, +22.2
V V Nb Sn V V Nb V Sn V V V V V Nb Nb V V, ×2, 14.31, +22.9
V V Nb Sn V V V V Sn Nb V V V Nb V Nb V V, ×2, 14.35, +29.1
V V Nb Nb V V Nb V Sn V V V V V Nb Sn V V, ×2, 14.36, +25.4
V V Sn Nb V V Nb V V Sn V V V V Nb Nb V V, ×2, 14.26, +28.2
V V Sn Nb V V V Nb Nb Sn V V V V V Nb V V, ×2, 14.30, +29.6
V Nb Nb Nb V V V V Sn V V V V V Sn Nb V V, ×2, 14.27, +26.5
V V Sn V V V V Nb Nb Sn V V V V Nb Nb V V, ×2, 14.29, +27.6
V Nb Nb Sn V V V V Sn V V V V V Nb Nb V V, ×2, 14.29, +25.0
V Nb Nb Nb V V V V Sn Sn V V V V Nb V V V, ×2, 14.27, +27.5
V V Nb V V V V V Sn Sn V V V Nb Nb Nb V V, ×2, 14.29, +23.8
V V Sn Nb V V V Nb Nb Nb V V V V V Sn V V, ×2, 14.28, +30.3
V Nb Nb Nb V V V V V V V V V Nb Sn Sn V V, ×2, 14.32, +29.9
V V Sn Nb V V Nb V V Nb V V V V Nb Sn V V, ×2, 14.29, +25.8
V V Nb V V V V V Nb Sn V V Nb V Sn Nb V V, ×2, 14.26, +29.7
Nb V Sn Nb V V V V Nb Sn V V V V V Nb V V, ×2, 14.33, +27.7
Nb V Sn V V V V V Nb Sn V V V V Nb Nb V V, ×2, 14.27, +27.1
Nb V Nb V V V V V Nb Nb V V V V Sn Sn V V, ×2, 14.22, +29.3
V V V Nb V V V V Sn Sn V V V Nb Nb Nb V V, ×2, 14.27, +27.1
V V Nb Nb Nb V Nb V Sn V V V V V V Sn V V, ×2, 14.25, +29.8
V V Sn Sn V V Nb V V Nb V V V V Nb Nb V V, ×2, 14.26, +29.0
V V Nb Nb V V Nb V V V V V V Nb Sn Sn V V, ×2, 14.34, +27.0
V V Sn Nb V V Nb V Sn V V V V V Nb Nb V V, ×2, 14.37, +24.4
V V V Nb V V V V Nb Sn V V Nb V Sn Nb V V, ×2, 14.29, +27.0
V V Sn Sn V V V V Nb Nb V V Nb V V Nb V V, ×2, 14.39, +25.7
V Nb V Nb V V Nb V Nb V V V V V Sn Sn V V, ×2, 14.34, +27.8
V V Sn Sn V V Nb V Nb V V V V V Nb Nb V V, ×2, 14.37, +29.3
V V V Nb V V V V Sn Sn V V Nb V Nb Nb V V, ×2, 14.27, +27.5
V V V Nb V V V Nb Sn Sn V V V V Nb Nb V V, ×2, 14.31, +23.5
V V Nb Nb V V V Nb Sn V V V V Nb V Sn V V, ×2, 14.31, +26.4
V V Sn Sn V V Nb V Nb Nb V V V V Nb V V V, ×2, 14.23, +29.9
Nb V Nb Sn V V V V Sn Nb V V V V V Nb V V, ×2, 14.39, +28.9
V V Nb Sn V V V V Nb Sn V V V Nb V Nb V V, ×2, 14.31, +28.8
V V Nb V V V V Nb Sn Sn V V V V Nb Nb V V, ×2, 14.31, +21.1
V V Sn Nb V V V V Nb Sn V V V Nb V Nb V V, ×2, 14.40, +22.7
V V Sn V V V V V Nb Sn V V V Nb Nb Nb V V, ×2, 14.34, +29.1
V V V Sn V V V V Nb Nb V V V Nb Sn Nb V V, ×2, 14.28, +25.8
V V Nb Nb V V V Nb Sn Nb V V V V V Sn V V, ×2, 14.38, +28.4
Nb V V Nb V V V V Sn Sn V V V V Nb Nb V V, ×2, 14.30, +23.2
V V Nb Nb V V Nb V Nb V V V V V Sn Sn V V, ×2, 14.34, +25.8
Nb V Nb V V V V V Sn Sn V V V V Nb Nb V V, ×2, 14.27, +23.8
V Nb Nb Nb V V V V Nb V V V V V Sn Sn V V, ×2, 14.36, +24.4
V V V Nb V V V V Nb Nb V V V Nb Sn Sn V V, ×2, 14.25, +25.1
V V Nb Nb V V Nb V Sn Sn V V V V V Nb V V, ×2, 14.37, +23.8
V V Sn Nb V V V Nb Nb V V V V V Nb Sn V V, ×2, 14.35, +29.2
V V Nb Nb V V V V Sn Nb V V V V Sn Nb V V, ×2, 14.23, +27.8
V V Nb Nb V V V V V Sn V V V Nb Sn Nb V V, ×2, 14.30, +29.6
V V Sn Sn V V V Nb Nb Nb V V V V Nb V V V, ×2, 14.29, +23.8
V V Nb Sn V V V V Sn Nb V V V V Nb Nb V V, ×2, 14.31, +19.3
V V Sn Sn V V V V Nb V V V Nb V Nb Nb V V, ×2, 14.33, +29.3
V V Nb Nb V V Nb V Sn V V V V Nb V Sn V V, P-1, ×1, 14.36, +21.0
V V Nb Nb V V V V Sn Sn V V V Nb Nb V V V, ×2, 14.29, +23.2
V V Nb Nb V V V V Sn Nb V V V V Nb Sn V V, P-1, ×1, 14.28, +21.8
V V Sn Nb V V V V Sn V V V V Nb Nb Nb V V, ×2, 14.31, +23.2
Nb V Nb Nb V V V V Nb V V V V V Sn Sn V V, ×2, 14.29, +29.1
V Nb V Nb V V V V Sn V V V V Nb Nb Sn V V, ×2, 14.25, +29.8
V V Nb Sn V V V Nb Nb V V V V V Sn Nb V V, ×2, 14.24, +28.7
Nb V Sn Sn V V V V Nb Nb V V V V Nb V V V, ×2, 14.29, +24.5
V V Nb Sn V V V V Sn V V V V Nb Nb Nb V V, ×2, 14.35, +22.6
V V Nb Nb V V V V Sn V V V V Nb Sn Nb V V, ×2, 14.34, +24.2
V V Nb Nb V V V V Sn Sn V V V V Nb Nb V V, ×2, 14.30, +16.6
V V Nb Sn V V Nb V Sn Nb V V V V V Nb V V, ×2, 14.41, +27.8
V V Nb Nb V V V Nb Nb V V V V V Sn Sn V V, ×2, 14.29, +26.3
Nb V Sn Sn V V V V Nb V V V V V Nb Nb V V, ×2, 14.39, +26.1
V V Nb Nb V V V V Sn V V V V Nb Nb Sn V V, ×2, 14.38, +25.7
Nb V Sn Nb V V V V Nb V V V V V Sn Nb V V, ×2, 14.32, +28.7
V V Sn Nb V V V V Sn Nb V V V V Nb Nb V V, ×2, 14.23, +27.8
V V Nb Nb V V V V V Nb V V V Nb Sn Sn V V, ×2, 14.31, +23.5
V V Nb Nb V V V V Nb V V V Nb V Sn Sn V V, ×2, 14.30, +24.5

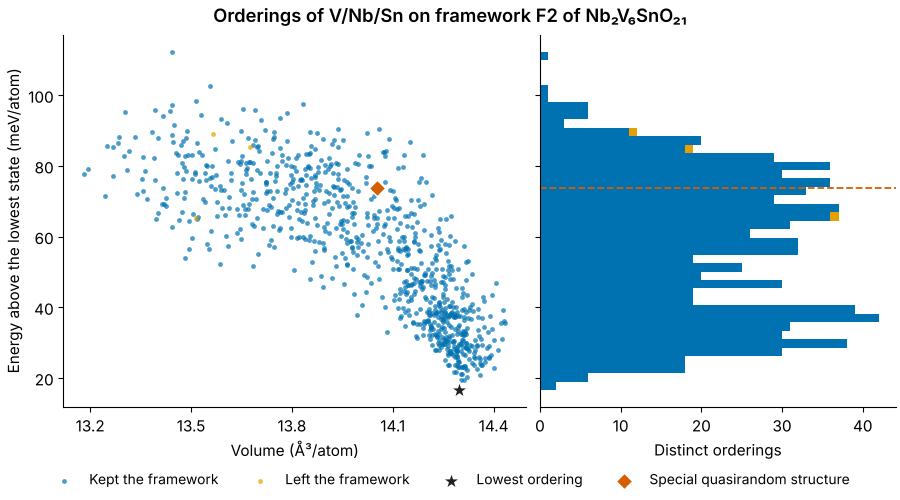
A sample of 843 orderings of V/Nb/Sn in the 60-atom cell of framework F2, weighted towards low energies, lies from +16.6 to +112.3 meV/atom once relaxed. The special quasirandom structure lies at +73.6. In 3 the atoms left the framework.
